# Raman spectra of a single crystal: Ca3Sc2P4O16, polymorph F1

The nominal charges in Ca3Sc2P4O16 are Ca +2, Sc +3, P +5 and O -2.

The state of this polymorph that was run is F1-1.

The modes are from r²SCAN+rVV10, and the response to a field from r²SCAN, in our DFT code.

A single crystal shows a mode's Raman tensor entry by entry. With the laser polarised along i and the analyser along j, a line's area goes as the square of the entry ij, summed over a degenerate mode's partners, times (ν₀ − ν)⁴ (n + 1)/ν, as in a powder. The tensors are those calculated for the Raman spectrum, in the Cartesian axes of the relaxed cell, and are printed in its log.

The largest area is that of the mode at 984 cm⁻¹ (A) in the geometry yy, where the squared entry is 3.8638 Å⁴/amu. With that as 100, at 532 nm and 300 K, the areas are:

| cm⁻¹ | Symmetry | xx | yy | zz | yz | xz | xy |
| --- | --- | --- | --- | --- | --- | --- | --- |
| 52.0 | A | 21.0 | 0.0 | 1.2 | 1.2 | 4.4 | 0.0 |
| 76.4 | A | 2.9 | 9.3 | 0.6 | 0.3 | 2.2 | 0.0 |
| 80.1 | A | 7.8 | 9.9 | 0.1 | 0.0 | 0.8 | 0.4 |
| 86.6 | A | 16.4 | 0.9 | 1.1 | 0.0 | 16.1 | 0.1 |
| 93.3 | A | 3.7 | 0.0 | 0.3 | 0.5 | 12.9 | 0.8 |
| 96.1 | A | 0.2 | 1.6 | 0.0 | 4.6 | 3.0 | 1.1 |
| 102.9 | A | 0.3 | 3.8 | 2.1 | 1.9 | 9.1 | 1.0 |
| 106.5 | A | 0.0 | 2.6 | 0.0 | 0.3 | 6.1 | 0.2 |
| 112.1 | A | 0.2 | 10.8 | 2.6 | 3.8 | 0.0 | 2.8 |
| 114.7 | A | 5.4 | 4.7 | 0.0 | 1.6 | 0.2 | 0.1 |
| 121.0 | A | 0.0 | 0.2 | 7.5 | 0.2 | 1.9 | 0.9 |
| 124.0 | A | 0.8 | 0.4 | 0.3 | 15.8 | 3.1 | 4.8 |
| 128.5 | A | 14.5 | 16.7 | 3.2 | 0.6 | 1.9 | 0.7 |
| 131.7 | A | 0.0 | 0.6 | 0.2 | 0.8 | 3.3 | 0.0 |
| 136.1 | A | 14.4 | 2.3 | 2.1 | 1.7 | 9.4 | 5.3 |
| 140.7 | A | 2.4 | 3.5 | 0.5 | 0.1 | 3.2 | 1.3 |
| 142.4 | A | 0.8 | 5.6 | 3.0 | 0.1 | 0.2 | 4.1 |
| 146.8 | A | 6.8 | 0.1 | 1.2 | 0.0 | 0.0 | 0.1 |
| 157.2 | A | 26.4 | 3.8 | 7.1 | 2.3 | 3.8 | 20.9 |
| 160.1 | A | 0.4 | 5.1 | 0.6 | 0.4 | 2.5 | 1.2 |
| 161.5 | A | 1.0 | 14.9 | 2.6 | 2.1 | 0.3 | 1.3 |
| 165.2 | A | 17.3 | 6.8 | 3.2 | 0.5 | 0.1 | 11.5 |
| 166.8 | A | 5.2 | 0.1 | 13.3 | 4.4 | 0.0 | 1.3 |
| 169.1 | A | 3.4 | 1.5 | 1.1 | 0.0 | 0.6 | 1.7 |
| 175.3 | A | 3.6 | 1.0 | 0.8 | 0.2 | 0.3 | 8.7 |
| 176.4 | A | 4.6 | 4.7 | 3.9 | 11.2 | 1.0 | 2.1 |
| 181.3 | A | 0.0 | 15.6 | 13.4 | 1.2 | 0.0 | 0.1 |
| 185.1 | A | 4.4 | 6.9 | 19.0 | 0.5 | 6.0 | 0.8 |
| 185.3 | A | 14.5 | 0.3 | 1.2 | 0.4 | 0.7 | 2.6 |
| 189.8 | A | 0.0 | 11.2 | 1.0 | 0.0 | 2.8 | 2.7 |
| 195.1 | A | 4.4 | 25.1 | 0.0 | 0.8 | 0.1 | 0.2 |
| 196.9 | A | 2.0 | 1.2 | 0.0 | 18.7 | 1.9 | 2.6 |
| 198.4 | A | 2.2 | 23.2 | 5.8 | 1.8 | 0.2 | 1.9 |
| 202.6 | A | 1.2 | 10.8 | 9.7 | 2.2 | 2.0 | 0.5 |
| 204.8 | A | 1.9 | 6.4 | 2.7 | 6.3 | 0.1 | 3.1 |
| 208.2 | A | 16.4 | 12.9 | 0.0 | 2.2 | 3.3 | 1.0 |
| 212.4 | A | 0.1 | 1.9 | 0.6 | 0.9 | 0.2 | 1.1 |
| 216.3 | A | 15.5 | 0.0 | 0.4 | 0.3 | 1.0 | 0.0 |
| 218.7 | A | 3.8 | 3.2 | 5.4 | 0.8 | 3.3 | 0.3 |
| 218.9 | A | 9.0 | 5.0 | 5.5 | 3.0 | 0.0 | 3.5 |
| 223.3 | A | 2.0 | 4.7 | 2.0 | 0.0 | 6.4 | 0.2 |
| 228.4 | A | 1.0 | 10.3 | 0.0 | 3.0 | 10.8 | 1.6 |
| 231.5 | A | 8.3 | 4.7 | 9.1 | 0.5 | 8.6 | 0.3 |
| 234.3 | A | 1.2 | 5.4 | 0.5 | 0.3 | 0.8 | 2.7 |
| 238.2 | A | 6.4 | 6.1 | 8.9 | 2.5 | 0.0 | 1.8 |
| 241.8 | A | 0.4 | 18.0 | 9.7 | 2.8 | 0.9 | 0.5 |
| 246.1 | A | 0.3 | 6.4 | 0.1 | 0.8 | 7.4 | 0.3 |
| 247.9 | A | 2.5 | 0.0 | 0.4 | 11.3 | 1.1 | 0.2 |
| 254.8 | A | 0.2 | 0.2 | 1.9 | 0.3 | 4.6 | 0.9 |
| 258.0 | A | 5.3 | 1.4 | 0.6 | 1.3 | 3.6 | 1.2 |
| 258.7 | A | 0.3 | 1.6 | 7.6 | 3.1 | 1.5 | 0.0 |
| 262.9 | A | 2.4 | 0.9 | 1.7 | 35.2 | 0.4 | 2.5 |
| 264.7 | A | 2.1 | 10.7 | 2.4 | 6.8 | 16.1 | 0.0 |
| 267.0 | A | 5.2 | 0.9 | 0.3 | 0.2 | 9.2 | 0.7 |
| 268.8 | A | 0.2 | 1.7 | 7.6 | 5.4 | 0.0 | 1.8 |
| 273.8 | A | 14.5 | 8.2 | 3.7 | 2.7 | 0.1 | 0.0 |
| 279.5 | A | 7.2 | 18.5 | 1.0 | 1.4 | 1.1 | 0.8 |
| 283.5 | A | 1.1 | 20.7 | 0.0 | 0.3 | 6.7 | 1.8 |
| 286.4 | A | 10.8 | 16.3 | 7.4 | 3.3 | 0.0 | 0.4 |
| 290.0 | A | 4.4 | 0.8 | 2.4 | 0.1 | 0.4 | 0.0 |
| 292.2 | A | 0.5 | 5.0 | 3.3 | 4.4 | 0.3 | 0.0 |
| 297.3 | A | 17.2 | 0.0 | 0.4 | 5.4 | 17.8 | 3.9 |
| 305.9 | A | 31.3 | 35.4 | 10.0 | 0.0 | 4.3 | 0.1 |
| 310.0 | A | 1.4 | 2.8 | 0.1 | 1.0 | 0.4 | 2.5 |
| 315.0 | A | 10.0 | 20.9 | 7.5 | 13.9 | 4.6 | 0.0 |
| 324.1 | A | 12.7 | 9.5 | 0.0 | 0.7 | 3.7 | 0.5 |
| 326.5 | A | 6.9 | 0.0 | 1.5 | 8.4 | 0.1 | 0.0 |
| 333.1 | A | 8.9 | 0.8 | 0.8 | 1.3 | 0.6 | 0.3 |
| 338.2 | A | 18.7 | 0.5 | 9.0 | 6.5 | 0.7 | 2.5 |
| 340.0 | A | 3.2 | 10.4 | 0.3 | 9.9 | 11.7 | 3.7 |
| 347.6 | A | 33.7 | 0.0 | 0.3 | 3.3 | 0.1 | 9.3 |
| 367.0 | A | 4.2 | 0.4 | 0.1 | 0.0 | 0.0 | 1.2 |
| 381.4 | A | 13.8 | 20.4 | 0.3 | 2.8 | 3.5 | 0.5 |
| 385.0 | A | 0.0 | 1.1 | 6.1 | 0.7 | 1.0 | 0.0 |
| 389.5 | A | 4.3 | 0.7 | 1.8 | 0.0 | 0.0 | 1.1 |
| 396.6 | A | 3.8 | 15.2 | 0.2 | 1.7 | 3.4 | 2.4 |
| 400.7 | A | 9.4 | 0.6 | 0.7 | 4.0 | 2.2 | 0.1 |
| 409.7 | A | 2.6 | 24.6 | 5.5 | 0.3 | 4.8 | 4.0 |
| 414.6 | A | 17.8 | 3.6 | 11.5 | 1.3 | 0.4 | 0.2 |
| 424.7 | A | 8.4 | 9.4 | 6.6 | 0.5 | 0.5 | 3.3 |
| 437.2 | A | 2.2 | 25.4 | 1.1 | 0.2 | 1.2 | 0.1 |
| 440.0 | A | 0.2 | 10.5 | 3.0 | 12.5 | 0.5 | 0.2 |
| 443.6 | A | 1.2 | 2.3 | 0.2 | 11.5 | 3.8 | 4.0 |
| 457.2 | A | 19.4 | 11.5 | 3.0 | 5.6 | 0.4 | 15.3 |
| 459.4 | A | 4.9 | 0.2 | 0.3 | 8.0 | 5.1 | 3.6 |
| 463.6 | A | 9.9 | 0.3 | 0.8 | 3.3 | 8.0 | 2.4 |
| 470.3 | A | 1.2 | 1.6 | 3.7 | 7.0 | 6.0 | 0.2 |
| 470.8 | A | 4.1 | 1.2 | 8.6 | 0.1 | 15.6 | 0.8 |
| 476.8 | A | 8.2 | 0.7 | 0.1 | 1.3 | 7.8 | 0.4 |
| 478.3 | A | 0.2 | 64.2 | 8.0 | 3.1 | 3.4 | 0.0 |
| 489.8 | A | 1.0 | 1.9 | 5.4 | 2.0 | 15.3 | 1.7 |
| 528.1 | A | 2.1 | 3.3 | 0.0 | 0.0 | 0.5 | 0.8 |
| 538.2 | A | 0.3 | 0.0 | 0.1 | 0.2 | 0.2 | 3.1 |
| 545.5 | A | 0.0 | 0.7 | 5.5 | 1.9 | 0.1 | 1.5 |
| 546.2 | A | 0.9 | 1.3 | 4.2 | 3.6 | 0.5 | 0.0 |
| 548.3 | A | 0.4 | 0.1 | 0.6 | 0.4 | 0.2 | 0.7 |
| 550.2 | A | 0.1 | 1.0 | 6.4 | 0.2 | 0.9 | 0.6 |
| 556.7 | A | 0.4 | 1.8 | 0.5 | 0.2 | 0.9 | 0.0 |
| 558.2 | A | 4.6 | 9.3 | 2.6 | 0.6 | 3.2 | 0.0 |
| 565.9 | A | 0.9 | 3.8 | 3.1 | 1.2 | 1.0 | 1.2 |
| 574.4 | A | 2.7 | 2.2 | 5.8 | 0.3 | 0.2 | 0.4 |
| 575.3 | A | 7.1 | 0.0 | 18.7 | 0.0 | 0.1 | 4.6 |
| 582.9 | A | 1.8 | 3.2 | 8.9 | 0.0 | 0.6 | 0.4 |
| 586.1 | A | 0.3 | 4.1 | 8.1 | 2.6 | 5.7 | 2.0 |
| 588.6 | A | 0.0 | 0.4 | 0.0 | 0.1 | 1.4 | 0.6 |
| 603.4 | A | 1.2 | 2.9 | 3.0 | 0.2 | 0.4 | 0.6 |
| 606.4 | A | 3.5 | 0.1 | 0.3 | 2.9 | 7.1 | 0.2 |
| 610.9 | A | 11.3 | 3.1 | 2.6 | 1.6 | 1.2 | 0.3 |
| 615.6 | A | 10.3 | 1.0 | 4.0 | 3.4 | 2.8 | 0.2 |
| 622.8 | A | 4.7 | 0.5 | 1.0 | 0.7 | 2.8 | 0.0 |
| 625.9 | A | 0.0 | 9.9 | 6.3 | 2.9 | 3.0 | 0.1 |
| 627.8 | A | 3.4 | 2.5 | 0.3 | 0.0 | 8.4 | 0.2 |
| 644.8 | A | 0.8 | 0.3 | 1.4 | 0.2 | 0.6 | 0.3 |
| 653.9 | A | 5.8 | 0.1 | 1.5 | 0.5 | 0.2 | 0.0 |
| 660.4 | A | 0.3 | 0.5 | 0.4 | 1.3 | 0.6 | 0.2 |
| 919.8 | A | 8.2 | 9.1 | 14.3 | 0.2 | 0.2 | 3.1 |
| 931.8 | A | 0.1 | 0.3 | 10.0 | 0.1 | 34.5 | 20.5 |
| 959.0 | A | 20.9 | 7.9 | 9.7 | 0.4 | 9.6 | 3.6 |
| 966.4 | A | 23.0 | 30.2 | 27.3 | 0.4 | 2.9 | 0.0 |
| 980.7 | A | 17.1 | 0.5 | 6.0 | 0.1 | 11.2 | 0.9 |
| 984.1 | A | 49.4 | 100.0 | 9.5 | 0.2 | 1.4 | 12.5 |
| 986.1 | A | 2.3 | 14.5 | 0.0 | 3.1 | 8.3 | 10.0 |
| 991.2 | A | 4.7 | 96.3 | 20.6 | 0.3 | 1.2 | 10.2 |
| 991.6 | A | 72.3 | 2.3 | 23.7 | 0.4 | 2.6 | 11.4 |
| 995.7 | A | 0.5 | 5.7 | 3.4 | 1.2 | 4.5 | 3.8 |
| 998.7 | A | 9.7 | 36.6 | 21.0 | 2.6 | 1.8 | 2.0 |
| 1006.3 | A | 22.0 | 58.3 | 1.5 | 11.8 | 3.0 | 0.8 |
| 1007.8 | A | 6.7 | 0.9 | 0.0 | 0.6 | 0.4 | 2.1 |
| 1013.2 | A | 24.2 | 0.8 | 15.0 | 27.6 | 39.0 | 12.5 |
| 1018.5 | A | 0.2 | 0.0 | 5.0 | 27.6 | 2.9 | 4.2 |
| 1021.4 | A | 20.0 | 16.8 | 11.6 | 0.6 | 0.0 | 0.3 |
| 1023.7 | A | 0.9 | 9.4 | 3.9 | 2.9 | 46.9 | 12.3 |
| 1026.1 | A | 2.3 | 19.8 | 0.4 | 23.7 | 5.6 | 4.1 |
| 1034.9 | A | 0.0 | 6.1 | 1.5 | 3.7 | 0.0 | 4.9 |
| 1045.4 | A | 0.2 | 4.3 | 4.7 | 0.0 | 1.2 | 2.0 |
| 1048.8 | A | 13.8 | 22.4 | 5.1 | 8.9 | 6.4 | 2.9 |
| 1057.7 | A | 2.1 | 0.7 | 0.9 | 62.0 | 8.3 | 14.8 |
| 1060.4 | A | 10.5 | 4.4 | 4.2 | 11.7 | 1.3 | 0.0 |
| 1065.6 | A | 10.7 | 0.4 | 24.3 | 14.7 | 2.5 | 5.0 |
| 1079.4 | A | 5.3 | 5.8 | 0.4 | 4.4 | 1.3 | 7.8 |
| 1091.1 | A | 0.1 | 8.8 | 0.0 | 1.0 | 0.7 | 0.2 |
| 1100.2 | A | 25.5 | 4.9 | 0.1 | 0.4 | 1.8 | 1.5 |
| 1122.7 | A | 14.1 | 5.4 | 4.5 | 3.3 | 10.9 | 0.1 |
| 1128.1 | A | 0.3 | 0.1 | 0.6 | 3.2 | 0.9 | 1.1 |
| 1143.2 | A | 1.5 | 0.4 | 0.1 | 1.1 | 31.4 | 1.3 |
| 1154.4 | A | 8.1 | 0.5 | 18.9 | 3.2 | 0.0 | 0.7 |
| 1169.4 | A | 3.2 | 1.3 | 8.6 | 0.1 | 0.1 | 1.1 |

The polar modes' values are for transverse waves, and a geometry that makes a longitudinal or an oblique wave would shift them.

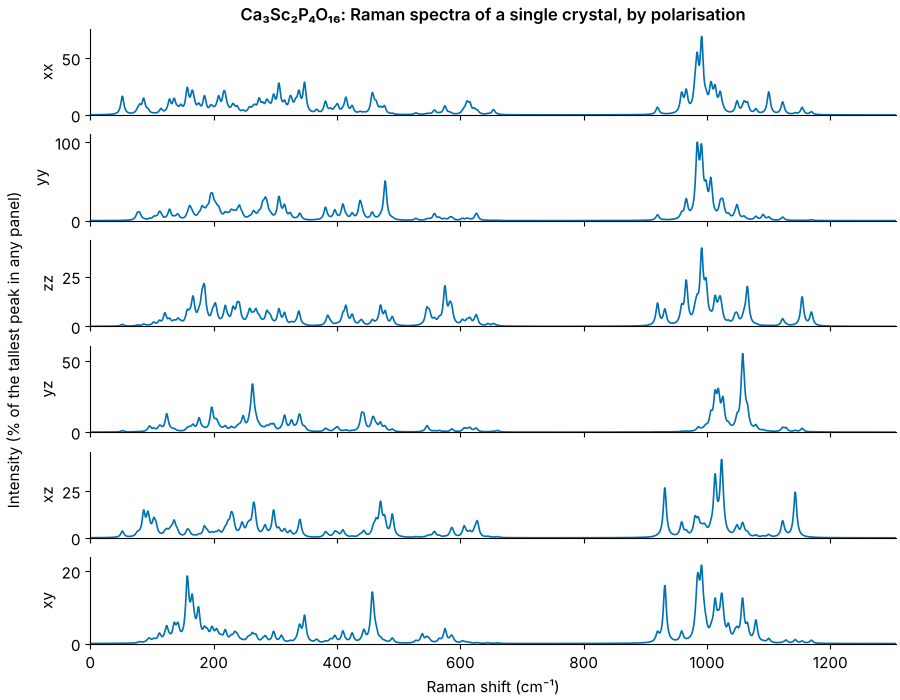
The Raman spectra of a single crystal of polymorph F1 of Ca3Sc2P4O16 at 532 nm and 300 K, with resonance left out. Each panel's two letters are the Cartesian axes along which the incoming and the scattered light are polarised, and each has its own scale. Lines are drawn 6 cm⁻¹ wide.
